# Raman spectrum: BaCaPb4Br2O5, polymorph F1

The nominal charges in BaCaPb4Br2O5 are Ba +2, Ca +2, Pb +2, Br -1 and O -2.

The state of this polymorph that was run is F1-1.

## The Raman tensors

A vibration scatters light if it changes the polarisability. The modes are from r²SCAN+rVV10. Third-order perturbation theory in r²SCAN, in our DFT code, gives how a shift of each atom changes the cell's polarisability. It also gives an estimate of its own error.

It returned these slopes of the polarisability in Å², for a shift of each atom along each axis, and 0.0341 Å² as its estimate of any one's error. They were then made to sum to zero over the atoms, and averaged over the symmetry.

| Atom | Shift | xx | yy | zz | yz | xz | xy |
| --- | --- | --- | --- | --- | --- | --- | --- |
| O1 | x | 1.5631 | 1.9543 | -1.8073 | -1.7695 | -0.6616 | 0.1124 |
| O1 | y | 6.1178 | 8.5399 | 5.5919 | 0.1963 | -1.7462 | -0.9101 |
| O1 | z | 5.7482 | 4.2206 | 1.3980 | 2.0459 | -0.0114 | -3.7080 |
| O2 | x | 5.9282 | -0.3707 | 0.4559 | 0.0000 | 1.1603 | 0.0000 |
| O2 | y | 0.0000 | 0.0000 | 0.0000 | 0.8692 | 0.0000 | 2.2862 |
| O2 | z | 2.6762 | -0.9295 | 4.0200 | 0.0000 | 0.1380 | 0.0000 |
| O3 | x | -1.6558 | -0.8891 | 0.9553 | 2.8029 | -1.0089 | -0.4128 |
| O3 | y | -6.9250 | -9.3645 | -5.7649 | 0.0710 | 1.0287 | 2.0114 |
| O3 | z | -3.9199 | -4.0345 | 0.6187 | -1.3196 | -1.0855 | 4.0760 |
| O4 | x | 1.6558 | 0.8891 | -0.9553 | 2.8029 | -1.0089 | 0.4128 |
| O4 | y | 6.9250 | 9.3645 | 5.7649 | 0.0710 | 1.0287 | -2.0114 |
| O4 | z | -3.9199 | -4.0345 | 0.6187 | 1.3196 | 1.0855 | 4.0760 |
| O5 | x | -1.5631 | -1.9543 | 1.8073 | -1.7695 | -0.6616 | -0.1124 |
| O5 | y | -6.1178 | -8.5399 | -5.5919 | 0.1963 | -1.7462 | 0.9101 |
| O5 | z | 5.7482 | 4.2206 | 1.3980 | -2.0459 | 0.0114 | -3.7080 |
| O6 | x | -5.9282 | 0.3707 | -0.4559 | 0.0000 | 1.1603 | 0.0000 |
| O6 | y | 0.0000 | 0.0000 | 0.0000 | 0.8692 | 0.0000 | -2.2862 |
| O6 | z | 2.6762 | -0.9295 | 4.0200 | 0.0000 | -0.1380 | 0.0000 |
| O7 | x | -1.6558 | -0.8891 | 0.9553 | -2.8029 | -1.0089 | 0.4128 |
| O7 | y | 6.9250 | 9.3645 | 5.7649 | 0.0710 | -1.0287 | 2.0114 |
| O7 | z | -3.9199 | -4.0345 | 0.6187 | 1.3196 | -1.0855 | -4.0760 |
| O8 | x | 1.5631 | 1.9543 | -1.8073 | 1.7695 | -0.6616 | -0.1124 |
| O8 | y | -6.1178 | -8.5399 | -5.5919 | 0.1963 | 1.7462 | -0.9101 |
| O8 | z | 5.7482 | 4.2206 | 1.3980 | -2.0459 | -0.0114 | 3.7080 |
| O9 | x | -1.5631 | -1.9543 | 1.8073 | 1.7695 | -0.6616 | 0.1124 |
| O9 | y | 6.1178 | 8.5399 | 5.5919 | 0.1963 | 1.7462 | 0.9101 |
| O9 | z | 5.7482 | 4.2206 | 1.3980 | 2.0459 | 0.0114 | 3.7080 |
| O10 | x | 1.6558 | 0.8891 | -0.9553 | -2.8029 | -1.0089 | -0.4128 |
| O10 | y | -6.9250 | -9.3645 | -5.7649 | 0.0710 | -1.0287 | -2.0114 |
| O10 | z | -3.9199 | -4.0345 | 0.6187 | -1.3196 | 1.0855 | -4.0760 |
| O11 | x | 1.6558 | 0.8891 | -0.9553 | -2.8029 | 1.0089 | 0.4128 |
| O11 | y | 6.9250 | 9.3645 | 5.7649 | -0.0710 | -1.0287 | -2.0114 |
| O11 | z | 3.9199 | 4.0345 | -0.6187 | 1.3196 | 1.0855 | -4.0760 |
| O12 | x | 5.9282 | -0.3707 | 0.4559 | 0.0000 | -1.1603 | 0.0000 |
| O12 | y | 0.0000 | 0.0000 | 0.0000 | -0.8692 | 0.0000 | 2.2862 |
| O12 | z | -2.6762 | 0.9295 | -4.0200 | 0.0000 | 0.1380 | 0.0000 |
| O13 | x | -1.5631 | -1.9543 | 1.8073 | 1.7695 | 0.6616 | -0.1124 |
| O13 | y | -6.1178 | -8.5399 | -5.5919 | -0.1963 | 1.7462 | 0.9101 |
| O13 | z | -5.7482 | -4.2206 | -1.3980 | -2.0459 | 0.0114 | 3.7080 |
| O14 | x | 1.5631 | 1.9543 | -1.8073 | 1.7695 | 0.6616 | 0.1124 |
| O14 | y | 6.1178 | 8.5399 | 5.5919 | -0.1963 | 1.7462 | -0.9101 |
| O14 | z | -5.7482 | -4.2206 | -1.3980 | 2.0459 | -0.0114 | 3.7080 |
| O15 | x | -1.6558 | -0.8891 | 0.9553 | -2.8029 | 1.0089 | -0.4128 |
| O15 | y | -6.9250 | -9.3645 | -5.7649 | -0.0710 | -1.0287 | 2.0114 |
| O15 | z | 3.9199 | 4.0345 | -0.6187 | -1.3196 | -1.0855 | -4.0760 |
| O16 | x | -5.9282 | 0.3707 | -0.4559 | 0.0000 | -1.1603 | 0.0000 |
| O16 | y | 0.0000 | 0.0000 | 0.0000 | -0.8692 | 0.0000 | -2.2862 |
| O16 | z | -2.6762 | 0.9295 | -4.0200 | 0.0000 | -0.1380 | 0.0000 |
| O17 | x | -1.5631 | -1.9543 | 1.8073 | -1.7695 | 0.6616 | 0.1124 |
| O17 | y | 6.1178 | 8.5399 | 5.5919 | -0.1963 | -1.7462 | 0.9101 |
| O17 | z | -5.7482 | -4.2206 | -1.3980 | 2.0459 | 0.0114 | -3.7080 |
| O18 | x | 1.6558 | 0.8891 | -0.9553 | 2.8029 | 1.0089 | -0.4128 |
| O18 | y | -6.9250 | -9.3645 | -5.7649 | -0.0710 | 1.0287 | -2.0114 |
| O18 | z | 3.9199 | 4.0345 | -0.6187 | -1.3196 | 1.0855 | 4.0760 |
| O19 | x | -1.6558 | -0.8891 | 0.9553 | 2.8029 | 1.0089 | 0.4128 |
| O19 | y | 6.9250 | 9.3645 | 5.7649 | -0.0710 | 1.0287 | 2.0114 |
| O19 | z | 3.9199 | 4.0345 | -0.6187 | 1.3196 | -1.0855 | 4.0760 |
| O20 | x | 1.5631 | 1.9543 | -1.8073 | -1.7695 | 0.6616 | -0.1124 |
| O20 | y | -6.1178 | -8.5399 | -5.5919 | -0.1963 | -1.7462 | -0.9101 |
| O20 | z | -5.7482 | -4.2206 | -1.3980 | -2.0459 | -0.0114 | -3.7080 |
| Ca1 | x | 1.3751 | -1.6702 | 4.2236 | 0.0000 | 0.6009 | 0.0000 |
| Ca1 | y | 0.0000 | 0.0000 | 0.0000 | 1.0035 | 0.0000 | -0.3263 |
| Ca1 | z | 0.5350 | -3.6149 | -0.2218 | 0.0000 | -5.8283 | 0.0000 |
| Ca2 | x | -1.3751 | 1.6702 | -4.2236 | 0.0000 | 0.6009 | 0.0000 |
| Ca2 | y | 0.0000 | 0.0000 | 0.0000 | 1.0035 | 0.0000 | 0.3263 |
| Ca2 | z | 0.5350 | -3.6149 | -0.2218 | 0.0000 | 5.8283 | 0.0000 |
| Ca3 | x | 1.3751 | -1.6702 | 4.2236 | 0.0000 | -0.6009 | 0.0000 |
| Ca3 | y | 0.0000 | 0.0000 | 0.0000 | -1.0035 | 0.0000 | -0.3263 |
| Ca3 | z | -0.5350 | 3.6149 | 0.2218 | 0.0000 | -5.8283 | 0.0000 |
| Ca4 | x | -1.3751 | 1.6702 | -4.2236 | 0.0000 | -0.6009 | 0.0000 |
| Ca4 | y | 0.0000 | 0.0000 | 0.0000 | -1.0035 | 0.0000 | 0.3263 |
| Ca4 | z | -0.5350 | 3.6149 | 0.2218 | 0.0000 | 5.8283 | 0.0000 |
| Br1 | x | -2.2967 | -4.4040 | -6.1547 | 0.0255 | 1.0684 | -0.2867 |
| Br1 | y | -0.4011 | 6.2695 | 1.7131 | -0.9384 | 0.2936 | -3.1842 |
| Br1 | z | 2.0962 | -1.1910 | 0.0489 | 1.2674 | -5.2281 | 0.4017 |
| Br2 | x | 2.2967 | 4.4040 | 6.1547 | 0.0255 | 1.0684 | 0.2867 |
| Br2 | y | 0.4011 | -6.2695 | -1.7131 | -0.9384 | 0.2936 | 3.1842 |
| Br2 | z | 2.0962 | -1.1910 | 0.0489 | -1.2674 | 5.2281 | 0.4017 |
| Br3 | x | 2.2967 | 4.4040 | 6.1547 | -0.0255 | 1.0684 | -0.2867 |
| Br3 | y | -0.4011 | 6.2695 | 1.7131 | -0.9384 | -0.2936 | 3.1842 |
| Br3 | z | 2.0962 | -1.1910 | 0.0489 | 1.2674 | 5.2281 | -0.4017 |
| Br4 | x | -2.2967 | -4.4040 | -6.1547 | -0.0255 | 1.0684 | 0.2867 |
| Br4 | y | 0.4011 | -6.2695 | -1.7131 | -0.9384 | -0.2936 | -3.1842 |
| Br4 | z | 2.0962 | -1.1910 | 0.0489 | -1.2674 | -5.2281 | -0.4017 |
| Br5 | x | -2.2967 | -4.4040 | -6.1547 | -0.0255 | -1.0684 | -0.2867 |
| Br5 | y | -0.4011 | 6.2695 | 1.7131 | 0.9384 | -0.2936 | -3.1842 |
| Br5 | z | -2.0962 | 1.1910 | -0.0489 | 1.2674 | -5.2281 | -0.4017 |
| Br6 | x | 2.2967 | 4.4040 | 6.1547 | -0.0255 | -1.0684 | 0.2867 |
| Br6 | y | 0.4011 | -6.2695 | -1.7131 | 0.9384 | -0.2936 | 3.1842 |
| Br6 | z | -2.0962 | 1.1910 | -0.0489 | -1.2674 | 5.2281 | -0.4017 |
| Br7 | x | 2.2967 | 4.4040 | 6.1547 | 0.0255 | -1.0684 | -0.2867 |
| Br7 | y | -0.4011 | 6.2695 | 1.7131 | 0.9384 | 0.2936 | 3.1842 |
| Br7 | z | -2.0962 | 1.1910 | -0.0489 | 1.2674 | 5.2281 | 0.4017 |
| Br8 | x | -2.2967 | -4.4040 | -6.1547 | 0.0255 | -1.0684 | 0.2867 |
| Br8 | y | 0.4011 | -6.2695 | -1.7131 | 0.9384 | 0.2936 | -3.1842 |
| Br8 | z | -2.0962 | 1.1910 | -0.0489 | -1.2674 | -5.2281 | 0.4017 |
| Ba1 | x | -6.0972 | 4.1893 | -3.7633 | 0.0000 | 1.8890 | 0.0000 |
| Ba1 | y | 0.0000 | 0.0000 | 0.0000 | 0.2246 | 0.0000 | 2.0618 |
| Ba1 | z | -1.2082 | -0.0766 | -1.3403 | 0.0000 | 5.8521 | 0.0000 |
| Ba2 | x | 6.0972 | -4.1893 | 3.7633 | 0.0000 | 1.8890 | 0.0000 |
| Ba2 | y | 0.0000 | 0.0000 | 0.0000 | 0.2246 | 0.0000 | -2.0618 |
| Ba2 | z | -1.2082 | -0.0766 | -1.3403 | 0.0000 | -5.8521 | 0.0000 |
| Ba3 | x | -6.0972 | 4.1893 | -3.7633 | 0.0000 | -1.8890 | 0.0000 |
| Ba3 | y | 0.0000 | 0.0000 | 0.0000 | -0.2246 | 0.0000 | 2.0618 |
| Ba3 | z | 1.2082 | 0.0766 | 1.3403 | 0.0000 | 5.8521 | 0.0000 |
| Ba4 | x | 6.0972 | -4.1893 | 3.7633 | 0.0000 | -1.8890 | 0.0000 |
| Ba4 | y | 0.0000 | 0.0000 | 0.0000 | -0.2246 | 0.0000 | -2.0618 |
| Ba4 | z | 1.2082 | 0.0766 | 1.3403 | 0.0000 | -5.8521 | 0.0000 |
| Pb1 | x | 6.4663 | 3.7694 | 9.4871 | -0.0060 | 0.3927 | -3.9982 |
| Pb1 | y | -8.1473 | -17.5119 | -7.2811 | -0.5822 | 0.0113 | 0.4300 |
| Pb1 | z | -0.5873 | 1.7841 | 2.3175 | -0.6690 | 6.5419 | 0.8718 |
| Pb2 | x | -6.4663 | -3.7694 | -9.4871 | -0.0060 | 0.3927 | 3.9982 |
| Pb2 | y | 8.1473 | 17.5119 | 7.2811 | -0.5822 | 0.0113 | -0.4300 |
| Pb2 | z | -0.5873 | 1.7841 | 2.3175 | 0.6690 | -6.5419 | 0.8718 |
| Pb3 | x | -5.7977 | 4.4665 | -5.6270 | 1.1721 | -1.0183 | -6.6181 |
| Pb3 | y | -21.3259 | -23.4790 | -17.4971 | -0.6398 | 1.9487 | 7.2201 |
| Pb3 | z | -3.0064 | -0.6555 | 0.4924 | -7.7566 | -11.3057 | 0.5315 |
| Pb4 | x | 5.7977 | -4.4665 | 5.6270 | 1.1721 | -1.0183 | 6.6181 |
| Pb4 | y | 21.3259 | 23.4790 | 17.4971 | -0.6398 | 1.9487 | -7.2201 |
| Pb4 | z | -3.0064 | -0.6555 | 0.4924 | 7.7566 | 11.3057 | 0.5315 |
| Pb5 | x | 5.7977 | -4.4665 | 5.6270 | -1.1721 | -1.0183 | -6.6181 |
| Pb5 | y | -21.3259 | -23.4790 | -17.4971 | -0.6398 | -1.9487 | -7.2201 |
| Pb5 | z | -3.0064 | -0.6555 | 0.4924 | -7.7566 | 11.3057 | -0.5315 |
| Pb6 | x | -5.7977 | 4.4665 | -5.6270 | -1.1721 | -1.0183 | 6.6181 |
| Pb6 | y | 21.3259 | 23.4790 | 17.4971 | -0.6398 | -1.9487 | 7.2201 |
| Pb6 | z | -3.0064 | -0.6555 | 0.4924 | 7.7566 | -11.3057 | -0.5315 |
| Pb7 | x | -6.4663 | -3.7694 | -9.4871 | 0.0060 | 0.3927 | -3.9982 |
| Pb7 | y | -8.1473 | -17.5119 | -7.2811 | -0.5822 | -0.0113 | -0.4300 |
| Pb7 | z | -0.5873 | 1.7841 | 2.3175 | -0.6690 | -6.5419 | -0.8718 |
| Pb8 | x | 6.4663 | 3.7694 | 9.4871 | 0.0060 | 0.3927 | 3.9982 |
| Pb8 | y | 8.1473 | 17.5119 | 7.2811 | -0.5822 | -0.0113 | 0.4300 |
| Pb8 | z | -0.5873 | 1.7841 | 2.3175 | 0.6690 | 6.5419 | -0.8718 |
| Pb9 | x | 6.4663 | 3.7694 | 9.4871 | 0.0060 | -0.3927 | -3.9982 |
| Pb9 | y | -8.1473 | -17.5119 | -7.2811 | 0.5822 | -0.0113 | 0.4300 |
| Pb9 | z | 0.5873 | -1.7841 | -2.3175 | -0.6690 | 6.5419 | -0.8718 |
| Pb10 | x | -6.4663 | -3.7694 | -9.4871 | 0.0060 | -0.3927 | 3.9982 |
| Pb10 | y | 8.1473 | 17.5119 | 7.2811 | 0.5822 | -0.0113 | -0.4300 |
| Pb10 | z | 0.5873 | -1.7841 | -2.3175 | 0.6690 | -6.5419 | -0.8718 |
| Pb11 | x | -5.7977 | 4.4665 | -5.6270 | -1.1721 | 1.0183 | -6.6181 |
| Pb11 | y | -21.3259 | -23.4790 | -17.4971 | 0.6398 | -1.9487 | 7.2201 |
| Pb11 | z | 3.0064 | 0.6555 | -0.4924 | -7.7566 | -11.3057 | -0.5315 |
| Pb12 | x | 5.7977 | -4.4665 | 5.6270 | -1.1721 | 1.0183 | 6.6181 |
| Pb12 | y | 21.3259 | 23.4790 | 17.4971 | 0.6398 | -1.9487 | -7.2201 |
| Pb12 | z | 3.0064 | 0.6555 | -0.4924 | 7.7566 | 11.3057 | -0.5315 |
| Pb13 | x | 5.7977 | -4.4665 | 5.6270 | 1.1721 | 1.0183 | -6.6181 |
| Pb13 | y | -21.3259 | -23.4790 | -17.4971 | 0.6398 | 1.9487 | -7.2201 |
| Pb13 | z | 3.0064 | 0.6555 | -0.4924 | -7.7566 | 11.3057 | 0.5315 |
| Pb14 | x | -5.7977 | 4.4665 | -5.6270 | 1.1721 | 1.0183 | 6.6181 |
| Pb14 | y | 21.3259 | 23.4790 | 17.4971 | 0.6398 | 1.9487 | 7.2201 |
| Pb14 | z | 3.0064 | 0.6555 | -0.4924 | 7.7566 | -11.3057 | 0.5315 |
| Pb15 | x | -6.4663 | -3.7694 | -9.4871 | -0.0060 | -0.3927 | -3.9982 |
| Pb15 | y | -8.1473 | -17.5119 | -7.2811 | 0.5822 | 0.0113 | -0.4300 |
| Pb15 | z | 0.5873 | -1.7841 | -2.3175 | -0.6690 | -6.5419 | 0.8718 |
| Pb16 | x | 6.4663 | 3.7694 | 9.4871 | -0.0060 | -0.3927 | 3.9982 |
| Pb16 | y | 8.1473 | 17.5119 | 7.2811 | 0.5822 | 0.0113 | 0.4300 |
| Pb16 | z | 0.5873 | -1.7841 | -2.3175 | 0.6690 | 6.5419 | 0.8718 |

Summing over the atoms with a mode's eigenvector, over the roots of the masses, gives its Raman tensor, in Å²/√amu. A degenerate mode has one for each partner.

| cm⁻¹ | Symmetry | xx | yy | zz | yz | xz | xy |
| --- | --- | --- | --- | --- | --- | --- | --- |
| 19.8 | B3g | 0.000 | 0.000 | 0.000 | 0.042 | 0.000 | 0.000 |
| 19.9 | B1g | 0.000 | 0.000 | 0.000 | 0.000 | 0.000 | -0.891 |
| 23.9 | B2g | 0.000 | 0.000 | 0.000 | 0.000 | -0.749 | 0.000 |
| 24.9 | Ag | -0.519 | -0.122 | 0.326 | 0.000 | 0.000 | 0.000 |
| 32.1 | B3g | 0.000 | 0.000 | 0.000 | 0.130 | 0.000 | 0.000 |
| 33.0 | Ag | -0.308 | -0.867 | 0.478 | 0.000 | 0.000 | 0.000 |
| 41.5 | B1g | 0.000 | 0.000 | 0.000 | 0.000 | 0.000 | -0.035 |
| 45.5 | B3g | 0.000 | 0.000 | 0.000 | 0.364 | 0.000 | 0.000 |
| 48.4 | B1g | 0.000 | 0.000 | 0.000 | 0.000 | 0.000 | -1.211 |
| 50.0 | B1g | 0.000 | 0.000 | 0.000 | 0.000 | 0.000 | -0.727 |
| 52.3 | B2g | 0.000 | 0.000 | 0.000 | 0.000 | -0.385 | 0.000 |
| 55.8 | B3g | 0.000 | 0.000 | 0.000 | 0.882 | 0.000 | 0.000 |
| 58.3 | B2g | 0.000 | 0.000 | 0.000 | 0.000 | -0.074 | 0.000 |
| 60.4 | Ag | 0.282 | 0.060 | -0.142 | 0.000 | 0.000 | 0.000 |
| 64.2 | Ag | 0.337 | 0.525 | -0.208 | 0.000 | 0.000 | 0.000 |
| 66.5 | B2g | 0.000 | 0.000 | 0.000 | 0.000 | -0.304 | 0.000 |
| 67.6 | B3g | 0.000 | 0.000 | 0.000 | 0.317 | 0.000 | 0.000 |
| 70.0 | Ag | -0.127 | 1.112 | -0.229 | 0.000 | 0.000 | 0.000 |
| 71.9 | B1g | 0.000 | 0.000 | 0.000 | 0.000 | 0.000 | -0.120 |
| 74.9 | B3g | 0.000 | 0.000 | 0.000 | 0.732 | 0.000 | 0.000 |
| 75.9 | B1g | 0.000 | 0.000 | 0.000 | 0.000 | 0.000 | 0.656 |
| 76.0 | B2g | 0.000 | 0.000 | 0.000 | 0.000 | 0.155 | 0.000 |
| 81.9 | B2g | 0.000 | 0.000 | 0.000 | 0.000 | -0.323 | 0.000 |
| 82.2 | Ag | 0.779 | 2.129 | 0.663 | 0.000 | 0.000 | 0.000 |
| 84.4 | B3g | 0.000 | 0.000 | 0.000 | 0.225 | 0.000 | 0.000 |
| 86.1 | B1g | 0.000 | 0.000 | 0.000 | 0.000 | 0.000 | -0.123 |
| 87.1 | B2g | 0.000 | 0.000 | 0.000 | 0.000 | 0.618 | 0.000 |
| 87.1 | Ag | 1.526 | 1.747 | 1.692 | 0.000 | 0.000 | 0.000 |
| 92.7 | Ag | -1.409 | -0.197 | -1.249 | 0.000 | 0.000 | 0.000 |
| 93.8 | B2g | 0.000 | 0.000 | 0.000 | 0.000 | -2.614 | 0.000 |
| 95.0 | B1g | 0.000 | 0.000 | 0.000 | 0.000 | 0.000 | -0.077 |
| 96.8 | B3g | 0.000 | 0.000 | 0.000 | 0.204 | 0.000 | 0.000 |
| 102.5 | B2g | 0.000 | 0.000 | 0.000 | 0.000 | 0.076 | 0.000 |
| 103.4 | B1g | 0.000 | 0.000 | 0.000 | 0.000 | 0.000 | -0.168 |
| 104.7 | B3g | 0.000 | 0.000 | 0.000 | 0.002 | 0.000 | 0.000 |
| 111.6 | Ag | -1.288 | -0.201 | -1.233 | 0.000 | 0.000 | 0.000 |
| 122.5 | Ag | 1.114 | 2.779 | 1.081 | 0.000 | 0.000 | 0.000 |
| 122.8 | B1g | 0.000 | 0.000 | 0.000 | 0.000 | 0.000 | 1.008 |
| 126.3 | B3g | 0.000 | 0.000 | 0.000 | -0.096 | 0.000 | 0.000 |
| 127.2 | Ag | -1.375 | 1.946 | 0.194 | 0.000 | 0.000 | 0.000 |
| 128.9 | B2g | 0.000 | 0.000 | 0.000 | 0.000 | 0.912 | 0.000 |
| 138.2 | B2g | 0.000 | 0.000 | 0.000 | 0.000 | -0.180 | 0.000 |
| 153.6 | B2g | 0.000 | 0.000 | 0.000 | 0.000 | -1.458 | 0.000 |
| 156.4 | Ag | -0.094 | -1.033 | 0.561 | 0.000 | 0.000 | 0.000 |
| 182.3 | Ag | -1.863 | 0.264 | -2.271 | 0.000 | 0.000 | 0.000 |
| 186.4 | B2g | 0.000 | 0.000 | 0.000 | 0.000 | -0.539 | 0.000 |
| 223.9 | Ag | 0.359 | -0.021 | -1.322 | 0.000 | 0.000 | 0.000 |
| 229.5 | B2g | 0.000 | 0.000 | 0.000 | 0.000 | -0.888 | 0.000 |
| 229.6 | B3g | 0.000 | 0.000 | 0.000 | 1.862 | 0.000 | 0.000 |
| 230.5 | B1g | 0.000 | 0.000 | 0.000 | 0.000 | 0.000 | 0.015 |
| 241.7 | B1g | 0.000 | 0.000 | 0.000 | 0.000 | 0.000 | 0.816 |
| 242.5 | B3g | 0.000 | 0.000 | 0.000 | 2.194 | 0.000 | 0.000 |
| 265.8 | B2g | 0.000 | 0.000 | 0.000 | 0.000 | 1.820 | 0.000 |
| 268.4 | Ag | -0.065 | -0.398 | -0.783 | 0.000 | 0.000 | 0.000 |
| 290.2 | Ag | 3.454 | 1.011 | 0.855 | 0.000 | 0.000 | 0.000 |
| 293.2 | B2g | 0.000 | 0.000 | 0.000 | 0.000 | 0.162 | 0.000 |
| 303.6 | B3g | 0.000 | 0.000 | 0.000 | 0.654 | 0.000 | 0.000 |
| 304.2 | B1g | 0.000 | 0.000 | 0.000 | 0.000 | 0.000 | 0.367 |
| 312.4 | B1g | 0.000 | 0.000 | 0.000 | 0.000 | 0.000 | 2.043 |
| 316.2 | B3g | 0.000 | 0.000 | 0.000 | 0.370 | 0.000 | 0.000 |
| 336.4 | B2g | 0.000 | 0.000 | 0.000 | 0.000 | -1.100 | 0.000 |
| 336.8 | Ag | -0.152 | -0.622 | -1.124 | 0.000 | 0.000 | 0.000 |
| 360.7 | B3g | 0.000 | 0.000 | 0.000 | -0.251 | 0.000 | 0.000 |
| 363.7 | Ag | 1.720 | 0.814 | 2.181 | 0.000 | 0.000 | 0.000 |
| 374.1 | B1g | 0.000 | 0.000 | 0.000 | 0.000 | 0.000 | -0.045 |
| 384.7 | B2g | 0.000 | 0.000 | 0.000 | 0.000 | -0.553 | 0.000 |
| 416.9 | B1g | 0.000 | 0.000 | 0.000 | 0.000 | 0.000 | -0.474 |
| 420.4 | B3g | 0.000 | 0.000 | 0.000 | 0.498 | 0.000 | 0.000 |
| 432.8 | Ag | -2.489 | -4.466 | -3.389 | 0.000 | 0.000 | 0.000 |
| 437.3 | B2g | 0.000 | 0.000 | 0.000 | 0.000 | -0.179 | 0.000 |
| 444.2 | Ag | -2.665 | -4.378 | -4.482 | 0.000 | 0.000 | 0.000 |
| 452.2 | B2g | 0.000 | 0.000 | 0.000 | 0.000 | -0.402 | 0.000 |
| 476.7 | B3g | 0.000 | 0.000 | 0.000 | -0.200 | 0.000 | 0.000 |
| 531.4 | B1g | 0.000 | 0.000 | 0.000 | 0.000 | 0.000 | 3.855 |
| 540.3 | B2g | 0.000 | 0.000 | 0.000 | 0.000 | -0.778 | 0.000 |
| 542.4 | B3g | 0.000 | 0.000 | 0.000 | -0.759 | 0.000 | 0.000 |
| 542.6 | Ag | -7.980 | -8.870 | -3.245 | 0.000 | 0.000 | 0.000 |
| 546.5 | B1g | 0.000 | 0.000 | 0.000 | 0.000 | 0.000 | 0.444 |

## The lines of a powder

A powder sees only a tensor's mean a and its anisotropy γ, summed in squares over any partners. The activity, here for each primitive cell, is 45a² + 7γ², and the depolarisation ratio is 3γ²/(45a² + 4γ²), which is 0.75 unless the mode keeps the whole symmetry. For the strongest line, at 20 cm⁻¹ (B1g), a² = 0.0000 and γ² = 2.3834 Å⁴/amu, so 45a² + 7γ² = 16.68. A line's area is the activity times (ν₀ − ν)⁴ (n + 1)/ν, where ν₀ is the laser's 18,797 cm⁻¹ and n is the mode's occupation, here 9.995 at 300 K. As the share of the light that is sent straight back, this line's is 565 × 10⁻⁹ per cm and steradian.

| cm⁻¹ | Symmetry | a² | γ² | Activity (Å⁴/amu) | Depolarisation | Area (strongest = 100) | Kinetic energy and motion |
| --- | --- | --- | --- | --- | --- | --- | --- |
| 19.8 | B3g | 0 | 0.0053 | 0.0373 | 0.75 | 0.2 | Pb 78% |
| 19.9 | B1g | 0 | 2.38 | 16.7 | 0.75 | 100.0 | Pb 63%, Br 16% |
| 23.9 | B2g | 0 | 1.68 | 11.8 | 0.75 | 49.3 | Pb 65% |
| 24.9 | Ag | 0.0110 | 0.536 | 4.24 | 0.61 | 16.4 | Pb 72% |
| 32.1 | B3g | 0 | 0.0505 | 0.353 | 0.75 | 0.8 | Br 63%, Pb 23% |
| 33.0 | Ag | 0.0539 | 1.37 | 12.0 | 0.52 | 26.8 | Pb 63%, Ba 16% |
| 41.5 | B1g | 0 | 0.0037 | 0.0259 | 0.75 | 0.0 | Br 71%, Pb 24% |
| 45.5 | B3g | 0 | 0.397 | 2.78 | 0.75 | 3.4 | Pb 59%, Br 22%, Ba 17% |
| 48.4 | B1g | 0 | 4.40 | 30.8 | 0.75 | 33.1 | Pb 89% |
| 50.0 | B1g | 0 | 1.58 | 11.1 | 0.75 | 11.2 | Pb 82% |
| 52.3 | B2g | 0 | 0.444 | 3.11 | 0.75 | 2.9 | Pb 45%, Br 41% |
| 55.8 | B3g | 0 | 2.34 | 16.4 | 0.75 | 13.4 | Pb 84% |
| 58.3 | B2g | 0 | 0.0166 | 0.116 | 0.75 | 0.1 | Pb 75%, Br 22% |
| 60.4 | Ag | 0.0045 | 0.135 | 1.15 | 0.55 | 0.8 | Br 79% |
| 64.2 | Ag | 0.0476 | 0.434 | 5.18 | 0.34 | 3.3 | Pb 68%, Br 19% |
| 66.5 | B2g | 0 | 0.278 | 1.94 | 0.75 | 1.1 | Pb 52%, Br 32% |
| 67.6 | B3g | 0 | 0.301 | 2.11 | 0.75 | 1.2 | Pb 72%, Br 22% |
| 70.0 | Ag | 0.0636 | 1.67 | 14.5 | 0.53 | 7.8 | Ba 45%, Pb 34%, Br 19% |
| 71.9 | B1g | 0 | 0.0429 | 0.300 | 0.75 | 0.2 | Pb 56%, Br 37% |
| 74.9 | B3g | 0 | 1.61 | 11.2 | 0.75 | 5.3 | Br 69%, Pb 29% |
| 75.9 | B1g | 0 | 1.29 | 9.04 | 0.75 | 4.2 | Br 49%, Pb 41% |
| 76.0 | B2g | 0 | 0.0717 | 0.502 | 0.75 | 0.2 | Ba 47%, Pb 36% |
| 81.9 | B2g | 0 | 0.314 | 2.19 | 0.75 | 0.9 | Pb 47%, Ba 40% |
| 82.2 | Ag | 1.42 | 1.99 | 77.7 | 0.08 | 31.0 | Pb 43%, Br 35%, Ba 15% |
| 84.4 | B3g | 0 | 0.151 | 1.06 | 0.75 | 0.4 | Pb 92% |
| 86.1 | B1g | 0 | 0.0450 | 0.315 | 0.75 | 0.1 | Pb 84% |
| 87.1 | B2g | 0 | 1.14 | 8.01 | 0.75 | 2.9 | Br 62%, Pb 28% |
| 87.1 | Ag | 2.74 | 0.0397 | 124 | 0.00 | 44.4 | Pb 61%, Ba 20% |
| 92.7 | Ag | 0.905 | 1.30 | 49.8 | 0.08 | 16.0 | Pb 54%, Br 35% |
| 93.8 | B2g | 0 | 20.5 | 144 | 0.75 | 45.1 | Pb 57%, Br 23% |
| 95.0 | B1g | 0 | 0.0178 | 0.124 | 0.75 | 0.0 | Pb 79% |
| 96.8 | B3g | 0 | 0.125 | 0.876 | 0.75 | 0.3 | Pb 71%, Br 19% |
| 102.5 | B2g | 0 | 0.0171 | 0.120 | 0.75 | 0.0 | Pb 61%, Ba 26% |
| 103.4 | B1g | 0 | 0.0845 | 0.592 | 0.75 | 0.2 | Ba 64%, Pb 28% |
| 104.7 | B3g | 0 | 0 | 0.0001 | 0.75 | 0.0 | Ba 59%, Pb 33% |
| 111.6 | Ag | 0.823 | 1.13 | 44.9 | 0.08 | 10.3 | Pb 49%, Ba 30% |
| 122.5 | Ag | 2.75 | 2.83 | 143 | 0.06 | 28.0 | Pb 76% |
| 122.8 | B1g | 0 | 3.05 | 21.3 | 0.75 | 4.1 | Br 83%, Pb 16% |
| 126.3 | B3g | 0 | 0.0275 | 0.192 | 0.75 | 0.0 | Br 78%, Pb 20% |
| 127.2 | Ag | 0.0650 | 8.28 | 60.9 | 0.69 | 11.1 | Br 58%, Pb 20%, Ba 19% |
| 128.9 | B2g | 0 | 2.49 | 17.5 | 0.75 | 3.1 | Pb 50%, Br 27%, Ba 15% |
| 138.2 | B2g | 0 | 0.0973 | 0.681 | 0.75 | 0.1 | Pb 37%, Br 36%, Ba 16% |
| 153.6 | B2g | 0 | 6.38 | 44.6 | 0.75 | 5.9 | O 52%, Ca 32% |
| 156.4 | Ag | 0.0355 | 1.93 | 15.1 | 0.62 | 1.9 | O 45%, Ca 37% |
| 182.3 | Ag | 1.66 | 5.56 | 114 | 0.17 | 11.2 | Ca 71% |
| 186.4 | B2g | 0 | 0.872 | 6.10 | 0.75 | 0.6 | Ca 70% |
| 223.9 | Ag | 0.108 | 2.33 | 21.2 | 0.49 | 1.5 | O 87% |
| 229.5 | B2g | 0 | 2.36 | 16.5 | 0.75 | 1.1 | O 82% |
| 229.6 | B3g | 0 | 10.4 | 72.8 | 0.75 | 4.9 | O 58%, Ca 37% |
| 230.5 | B1g | 0 | 0.0007 | 0.0046 | 0.75 | 0.0 | O 67%, Ca 28% |
| 241.7 | B1g | 0 | 2.00 | 14.0 | 0.75 | 0.9 | O 53%, Ca 39% |
| 242.5 | B3g | 0 | 14.4 | 101 | 0.75 | 6.3 | O 57%, Ca 36% |
| 265.8 | B2g | 0 | 9.94 | 69.6 | 0.75 | 3.7 | O 59%, Ca 39% |
| 268.4 | Ag | 0.172 | 0.387 | 10.5 | 0.12 | 0.6 | O 55%, Ca 43% |
| 290.2 | Ag | 3.15 | 6.37 | 186 | 0.11 | 8.7 | O 90% |
| 293.2 | B2g | 0 | 0.0787 | 0.551 | 0.75 | 0.0 | O 91% |
| 303.6 | B3g | 0 | 1.28 | 8.99 | 0.75 | 0.4 | O 91%; stretches Pb–O |
| 304.2 | B1g | 0 | 0.405 | 2.83 | 0.75 | 0.1 | O 93%; stretches Pb–O |
| 312.4 | B1g | 0 | 12.5 | 87.7 | 0.75 | 3.7 | O 80% |
| 316.2 | B3g | 0 | 0.411 | 2.88 | 0.75 | 0.1 | O 84% |
| 336.4 | B2g | 0 | 3.63 | 25.4 | 0.75 | 1.0 | O 95%; stretches Pb–O |
| 336.8 | Ag | 0.400 | 0.708 | 23.0 | 0.10 | 0.9 | O 95%; stretches Pb–O |
| 360.7 | B3g | 0 | 0.190 | 1.33 | 0.75 | 0.0 | O 89%; stretches Pb–O |
| 363.7 | Ag | 2.47 | 1.45 | 121 | 0.04 | 4.1 | O 90% |
| 374.1 | B1g | 0 | 0.0062 | 0.0433 | 0.75 | 0.0 | O 89%; stretches Pb–O |
| 384.7 | B2g | 0 | 0.917 | 6.42 | 0.75 | 0.2 | O 88% |
| 416.9 | B1g | 0 | 0.673 | 4.71 | 0.75 | 0.1 | O 96%; stretches Pb–O |
| 420.4 | B3g | 0 | 0.744 | 5.21 | 0.75 | 0.1 | O 96%; stretches Pb–O |
| 432.8 | Ag | 11.9 | 2.94 | 556 | 0.02 | 14.6 | O 96%; stretches Pb–O |
| 437.3 | B2g | 0 | 0.0961 | 0.673 | 0.75 | 0.0 | O 96%; stretches Pb–O |
| 444.2 | Ag | 14.8 | 3.12 | 686 | 0.01 | 17.3 | O 96%; stretches Pb–O |
| 452.2 | B2g | 0 | 0.486 | 3.40 | 0.75 | 0.1 | O 95%; stretches Pb–O |
| 476.7 | B3g | 0 | 0.120 | 0.839 | 0.75 | 0.0 | O 96%; stretches Pb–O |
| 531.4 | B1g | 0 | 44.6 | 312 | 0.75 | 6.2 | O 96%; stretches Pb–O |
| 540.3 | B2g | 0 | 1.82 | 12.7 | 0.75 | 0.2 | O 97%; stretches Pb–O |
| 542.4 | B3g | 0 | 1.73 | 12.1 | 0.75 | 0.2 | O 96%; stretches Pb–O |
| 542.6 | Ag | 44.9 | 27.4 | 2211 | 0.04 | 42.6 | O 97%; stretches Pb–O |
| 546.5 | B1g | 0 | 0.590 | 4.13 | 0.75 | 0.1 | O 92%; stretches Pb–O |

The Raman tensors are static ones, which hold for a laser well below the crystal's electronic transitions. On its k-mesh, r²SCAN+rVV10 gives a gap of 2.91 eV and a smallest direct gap of 2.96 eV. The r²SCAN run for the field gives a gap of 2.96 eV on its own mesh. The laser's 2.33 eV is 0.58 eV below the smallest calculated gap, where the approach to resonance can already strengthen some lines more than others.

These gaps are only a guide to where absorption starts, since semilocal functionals tend to make gaps too small, a k-mesh can miss the band edges, and excitons are left out. The modes' frequencies and symmetries don't depend on the laser, but the strengths are those of scattering far from resonance, and a spectrum measured with this laser may have different ones.

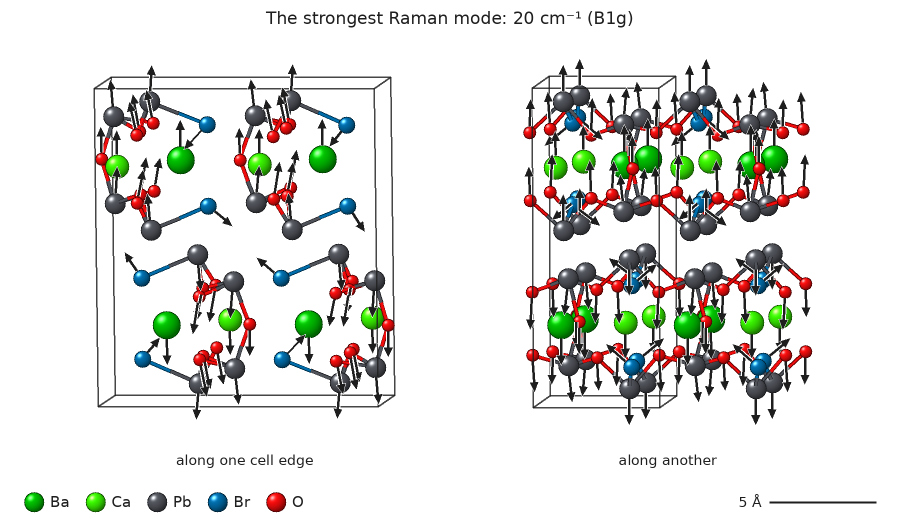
The strongest Raman mode of polymorph F1 of BaCaPb4Br2O5, at 20 cm⁻¹ (B1g). Its kinetic energy and motion: Pb 63%, Br 16%. The arrows give the atoms' displacements, much enlarged and seen along two edges of the cell. Those under 15% of the largest are left out.

With each line a Lorentzian of 6 cm⁻¹, an assumed width, the spectrum's peaks are as follows, in % of the tallest.

| cm⁻¹ | Height |
| --- | --- |
| 20 | 100.0 |
| 33 | 33.6 |
| 49 | 40.8 |
| 70 | 15.2 |
| 87 | 55.3 |
| 93 | 57.7 |
| 112 | 13.0 |
| 123 | 30.4 |
| 154 | 6.4 |
| 182 | 9.5 |
| 230 | 5.6 |
| 242 | 6.2 |
| 266 | 3.6 |
| 290 | 7.2 |
| 304 | 1.2 |
| 312 | 3.3 |
| 336 | 1.7 |
| 364 | 3.4 |
| 384 | 0.4 |
| 433 | 12.5 |
| 444 | 14.6 |
| 532 | 7.4 |
| 542 | 34.5 |

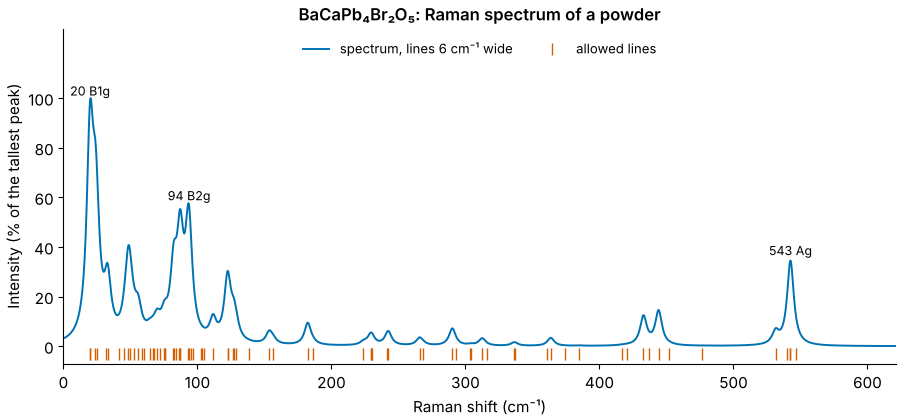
The Stokes Raman spectrum of a powder of polymorph F1 of BaCaPb4Br2O5, for a laser at 532 nm and 300 K, with resonance left out, with an assumed width of 6 cm⁻¹. The ticks mark every real line that symmetry allows.

## Error bars

The program's estimate of 0.0341 Å² is 0% of the largest slope, 23.5 Å². An area goes as a slope's square, so the strongest lines' areas are within about 1%, and weak lines' less well.

The error bars are numerical, and rounded up. They leave out the functional's own error, which is usually the larger, and all effects of temperature.

```
Our DFT code, r²SCAN, the Raman tensors by third-order perturbation theory: 52 atoms (Pnma at rest), 4×2×2 k-points, 500 eV, 22 s on one NVIDIA H100 GPU
```

## Limits

The polarisability is the static one. Widths are assumed, and overtones and longitudinal lines are left out.
